# Photoelasticity: Na4SrTe2F2, polymorph F1

The nominal charges in Na4SrTe2F2 are Na +1, Sr +2, Te -2 and F -1.

The state of this polymorph that was run is F1-1.

The modes are from r²SCAN+rVV10, and the response to a field from r²SCAN, in our DFT code.

A strain changes the refractive indices. The photoelastic tensor p is the slope of the inverse of ε∞ against the strain.

The relaxed cell was strained in each of the six ways, in both senses, with the atoms held at their fractional places. The stress in GPa, positive in tension, and the forces in eV/Å are from r²SCAN+rVV10 on a mesh of 6×4×2 k-points. ε∞ is from r²SCAN on a mesh of 4×3×2. Shears are engineering strains, and tensors are listed as xx, yy, zz, yz, xz and xy. Our DFT code returned:

```
strain xx +1%
stress 0.8273 0.2318 0.1654 0.0000 0.0000 0.0000
ε∞ 3.753101 3.890512 3.974199 0.000000 0.000000 0.000000
F1 -0.00001 0.02479 0.00000
F2 0.00001 -0.02479 0.00000
F3 0.00002 0.00051 0.00000
F4 -0.00002 -0.00051 0.00000
Na1 0.00000 0.00373 0.00365
Na2 0.00000 -0.00373 0.00365
Na3 0.00002 -0.00021 0.00000
Na4 -0.00002 0.00021 0.00000
Na5 0.00000 0.00000 0.00000
Na6 0.00000 0.00000 0.00000
Na7 0.00000 0.00373 -0.00365
Na8 0.00000 -0.00373 -0.00365
Sr1 0.00001 -0.04132 0.00000
Sr2 -0.00001 0.04132 0.00000
Te1 0.00001 -0.00783 0.00000
Te2 -0.00001 0.00783 0.00000
Te3 -0.00003 -0.00406 0.00000
Te4 0.00003 0.00406 0.00000

strain xx -1%
stress -0.8797 -0.2579 -0.1783 0.0000 0.0000 0.0000
ε∞ 3.756523 3.903366 3.986533 0.000000 0.000000 0.000000
F1 -0.00001 -0.03279 0.00000
F2 0.00001 0.03279 0.00000
F3 0.00001 -0.00304 0.00000
F4 -0.00001 0.00304 0.00000
Na1 0.00000 -0.00502 -0.00133
Na2 0.00000 0.00502 -0.00133
Na3 0.00001 0.00142 0.00000
Na4 -0.00001 -0.00142 0.00000
Na5 0.00000 0.00000 0.00000
Na6 0.00000 0.00000 0.00000
Na7 0.00000 -0.00502 0.00133
Na8 0.00000 0.00502 0.00133
Sr1 0.00000 0.04474 0.00000
Sr2 0.00000 -0.04474 0.00000
Te1 0.00001 0.00639 0.00000
Te2 -0.00001 -0.00639 0.00000
Te3 -0.00003 0.00460 0.00000
Te4 0.00003 -0.00460 0.00000

strain yy +1%
stress 0.2491 0.5876 0.1969 0.0000 0.0000 0.0000
ε∞ 3.746373 3.899952 3.964902 0.000000 0.000000 0.000000
F1 -0.00001 -0.00500 0.00000
F2 0.00001 0.00500 0.00000
F3 0.00001 -0.00452 0.00000
F4 -0.00001 0.00452 0.00000
Na1 0.00000 -0.00573 0.01166
Na2 0.00000 0.00573 0.01166
Na3 0.00002 0.00520 0.00000
Na4 -0.00002 -0.00520 0.00000
Na5 0.00000 0.00000 0.00000
Na6 0.00000 0.00000 0.00000
Na7 0.00000 -0.00573 -0.01166
Na8 0.00000 0.00573 -0.01166
Sr1 0.00001 0.01405 0.00000
Sr2 -0.00001 -0.01405 0.00000
Te1 0.00001 0.01676 0.00000
Te2 -0.00001 -0.01676 0.00000
Te3 -0.00003 -0.02079 0.00000
Te4 0.00003 0.02079 0.00000

strain yy -1%
stress -0.2401 -0.6380 -0.2150 0.0000 0.0000 0.0000
ε∞ 3.763057 3.893967 3.996316 0.000000 0.000000 0.000000
F1 -0.00001 0.00331 0.00000
F2 0.00001 -0.00331 0.00000
F3 0.00001 0.00227 0.00000
F4 -0.00001 -0.00227 0.00000
Na1 0.00000 0.00511 -0.00951
Na2 0.00000 -0.00511 -0.00951
Na3 0.00002 -0.00431 0.00000
Na4 -0.00002 0.00431 0.00000
Na5 0.00000 0.00000 0.00000
Na6 0.00000 0.00000 0.00000
Na7 0.00000 0.00511 0.00951
Na8 0.00000 -0.00511 0.00951
Sr1 0.00000 -0.01792 0.00000
Sr2 0.00000 0.01792 0.00000
Te1 0.00001 -0.01996 0.00000
Te2 -0.00001 0.01996 0.00000
Te3 -0.00003 0.02223 0.00000
Te4 0.00003 -0.02223 0.00000

strain zz +1%
stress 0.1796 0.1944 0.7306 0.0000 0.0000 0.0000
ε∞ 3.751457 3.887533 3.985848 0.000000 0.000000 0.000000
F1 -0.00001 -0.02643 0.00000
F2 0.00001 0.02643 0.00000
F3 0.00001 -0.00388 0.00000
F4 -0.00001 0.00388 0.00000
Na1 0.00000 0.00850 0.00793
Na2 0.00000 -0.00850 0.00793
Na3 0.00002 0.00030 0.00000
Na4 -0.00002 -0.00030 0.00000
Na5 0.00000 0.00000 0.00000
Na6 0.00000 0.00000 0.00000
Na7 0.00000 0.00850 -0.00793
Na8 0.00000 -0.00850 -0.00793
Sr1 0.00000 -0.01166 0.00000
Sr2 0.00000 0.01166 0.00000
Te1 0.00001 -0.00166 0.00000
Te2 -0.00001 0.00166 0.00000
Te3 -0.00003 -0.00195 0.00000
Te4 0.00003 0.00195 0.00000

strain zz -1%
stress -0.1638 -0.2176 -0.8021 0.0000 0.0000 0.0000
ε∞ 3.757842 3.906564 3.975659 0.000000 0.000000 0.000000
F1 -0.00001 0.02770 0.00000
F2 0.00001 -0.02770 0.00000
F3 0.00001 0.00161 0.00000
F4 -0.00001 -0.00161 0.00000
Na1 0.00000 -0.01040 -0.00628
Na2 0.00000 0.01040 -0.00628
Na3 0.00002 0.00083 0.00000
Na4 -0.00002 -0.00083 0.00000
Na5 0.00000 0.00000 0.00000
Na6 0.00000 0.00000 0.00000
Na7 0.00000 -0.01040 0.00628
Na8 0.00000 0.01040 0.00628
Sr1 0.00000 0.01222 0.00000
Sr2 0.00000 -0.01222 0.00000
Te1 0.00001 -0.00002 0.00000
Te2 -0.00001 0.00002 0.00000
Te3 -0.00003 0.00466 0.00000
Te4 0.00003 -0.00466 0.00000

strain yz +2%
stress 0.0033 -0.0194 -0.0210 0.5209 0.0000 0.0000
ε∞ 3.754769 3.895290 3.978571 0.006968 0.000000 0.000000
F1 -0.00001 0.00410 -0.06406
F2 0.00001 -0.00410 0.06406
F3 0.00001 -0.00086 -0.00668
F4 -0.00001 0.00086 0.00668
Na1 0.00000 0.01778 0.02073
Na2 0.00000 0.02061 -0.02053
Na3 0.00002 0.00047 0.00159
Na4 -0.00002 -0.00047 -0.00159
Na5 0.00000 0.00000 0.00000
Na6 0.00000 0.00000 0.00000
Na7 0.00000 -0.02061 0.02053
Na8 0.00000 -0.01778 -0.02073
Sr1 0.00000 0.00040 -0.00902
Sr2 0.00000 -0.00040 0.00902
Te1 0.00001 -0.00077 0.00183
Te2 -0.00001 0.00077 -0.00183
Te3 -0.00003 -0.00091 0.00963
Te4 0.00003 0.00091 -0.00963

strain yz -2%
stress 0.0033 -0.0194 -0.0210 -0.5209 0.0000 0.0000
ε∞ 3.754769 3.895290 3.978571 -0.006968 0.000000 0.000000
F1 -0.00001 0.00410 0.06406
F2 0.00001 -0.00410 -0.06406
F3 0.00001 -0.00086 0.00668
F4 -0.00001 0.00086 -0.00668
Na1 0.00000 -0.02061 -0.02053
Na2 0.00000 -0.01778 0.02073
Na3 0.00002 0.00047 -0.00159
Na4 -0.00002 -0.00047 0.00159
Na5 0.00000 0.00000 0.00000
Na6 0.00000 0.00000 0.00000
Na7 0.00000 0.01778 -0.02073
Na8 0.00000 0.02061 0.02053
Sr1 0.00000 0.00040 0.00902
Sr2 0.00000 -0.00040 -0.00902
Te1 0.00001 -0.00077 -0.00183
Te2 -0.00001 0.00077 0.00183
Te3 -0.00003 -0.00091 -0.00963
Te4 0.00003 0.00091 0.00963

strain xz +2%
stress 0.0048 -0.0106 -0.0109 0.0000 0.4707 0.0000
ε∞ 3.754996 3.897019 3.979724 0.000000 0.027680 0.000000
F1 -0.00001 -0.00100 0.00000
F2 0.00001 0.00100 0.00000
F3 0.00001 -0.00117 0.00000
F4 -0.00001 0.00117 0.00000
Na1 -0.00002 -0.00067 0.00121
Na2 -0.00002 0.00067 0.00121
Na3 0.00002 0.00046 0.00000
Na4 -0.00002 -0.00046 0.00000
Na5 0.00000 0.00000 0.00000
Na6 0.00000 0.00000 0.00000
Na7 0.00002 -0.00067 -0.00121
Na8 0.00002 0.00067 -0.00121
Sr1 0.00000 -0.00145 0.00000
Sr2 0.00000 0.00145 0.00000
Te1 0.00001 -0.00073 0.00000
Te2 -0.00001 0.00073 0.00000
Te3 -0.00003 -0.00127 0.00000
Te4 0.00003 0.00127 0.00000

strain xz -2%
stress 0.0048 -0.0106 -0.0109 0.0000 -0.4707 0.0000
ε∞ 3.754996 3.897019 3.979724 0.000000 -0.027680 0.000000
F1 -0.00001 -0.00100 0.00000
F2 0.00001 0.00100 0.00000
F3 0.00001 -0.00117 0.00000
F4 -0.00001 0.00117 0.00000
Na1 0.00002 -0.00067 0.00121
Na2 0.00002 0.00067 0.00121
Na3 0.00002 0.00046 0.00000
Na4 -0.00002 -0.00046 0.00000
Na5 0.00000 0.00000 0.00000
Na6 0.00000 0.00000 0.00000
Na7 -0.00002 -0.00067 -0.00121
Na8 -0.00002 0.00067 -0.00121
Sr1 0.00000 -0.00145 0.00000
Sr2 0.00000 0.00145 0.00000
Te1 0.00001 -0.00073 0.00000
Te2 -0.00001 0.00073 0.00000
Te3 -0.00003 -0.00127 0.00000
Te4 0.00003 0.00127 0.00000

strain xy +2%
stress -0.0116 -0.0210 -0.0094 0.0000 0.0000 0.5506
ε∞ 3.755052 3.897044 3.980329 0.000000 0.000000 0.018687
F1 0.02776 -0.00093 0.00000
F2 -0.02776 0.00093 0.00000
F3 0.00340 -0.00142 0.00000
F4 -0.00340 0.00142 0.00000
Na1 0.00297 -0.00109 0.00094
Na2 -0.00297 0.00109 0.00094
Na3 0.00018 0.00057 0.00000
Na4 -0.00018 -0.00057 0.00000
Na5 0.00000 0.00000 0.00000
Na6 0.00000 0.00000 0.00000
Na7 0.00297 -0.00109 -0.00094
Na8 -0.00297 0.00109 -0.00094
Sr1 -0.05727 -0.00324 0.00000
Sr2 0.05727 0.00324 0.00000
Te1 -0.01169 -0.00065 0.00000
Te2 0.01169 0.00065 0.00000
Te3 0.00206 0.00295 0.00000
Te4 -0.00206 -0.00295 0.00000

strain xy -2%
stress -0.0116 -0.0210 -0.0094 0.0000 0.0000 -0.5505
ε∞ 3.754747 3.896985 3.980333 0.000000 0.000000 -0.016091
F1 -0.02778 -0.00093 0.00000
F2 0.02778 0.00093 0.00000
F3 -0.00338 -0.00142 0.00000
F4 0.00338 0.00142 0.00000
Na1 -0.00297 -0.00109 0.00094
Na2 0.00297 0.00109 0.00094
Na3 -0.00014 0.00056 0.00000
Na4 0.00014 -0.00056 0.00000
Na5 0.00000 0.00000 0.00000
Na6 0.00000 0.00000 0.00000
Na7 -0.00297 -0.00109 -0.00094
Na8 0.00297 0.00109 -0.00094
Sr1 0.05728 -0.00324 0.00000
Sr2 -0.05728 0.00324 0.00000
Te1 0.01170 -0.00065 0.00000
Te2 -0.01170 0.00065 0.00000
Te3 -0.00212 0.00295 0.00000
Te4 0.00212 -0.00295 0.00000
```

For the strain xx, ε∞ xx has the slope (3.753101 − 3.756523)/0.02 = -0.1711. The slope of the inverse is −ε∞⁻¹ (slope) ε∞⁻¹. Here and for the indices, ε∞ is the unstrained one of the permittivity's run, from a mesh of 4×3×2, whose xx, yy, zz, yz, xz and xy are 3.8358, 3.8993, 4.0062, 0.0000, 0.0000, 0.0000. With the light's pairs xx, yy, zz, yz, xz and xy as rows and the strains as columns, and averaged over the symmetry, p with the atoms held is:

```
 0.012   0.057   0.022   0.000   0.000   0.000
 0.042  -0.020   0.063   0.000   0.000   0.000
 0.038   0.098  -0.032   0.000   0.000   0.000
 0.000   0.000   0.000  -0.022   0.000   0.000
 0.000   0.000   0.000   0.000  -0.090   0.000
 0.000   0.000   0.000   0.000   0.000  -0.058
```

The strain's forces shift the atoms by the inverse of the force constants times those forces, and the Raman tensors turn the shifts into a further change of ε∞, 4π/V times their product. That adds:

```
 0.001  -0.005   0.004   0.000   0.000   0.000
-0.018   0.021  -0.011   0.000   0.000   0.000
-0.016   0.014  -0.014   0.000   0.000   0.000
 0.000   0.000   0.000  -0.009   0.000   0.000
 0.000   0.000   0.000   0.000   0.000   0.000
 0.000   0.000   0.000   0.000   0.000   0.006
```

So the whole tensor is:

```
 0.013   0.052   0.026   0.000   0.000   0.000
 0.024   0.002   0.052   0.000   0.000   0.000
 0.023   0.112  -0.046   0.000   0.000   0.000
 0.000   0.000   0.000  -0.032   0.000   0.000
 0.000   0.000   0.000   0.000  -0.090   0.000
 0.000   0.000   0.000   0.000   0.000  -0.052
```

The strain yy was repeated from a mesh of 6×4×2, which returned these values of ε∞ for its two senses:

```
3.814894 3.899838 3.986005 0.000000 0.000000 0.000000
3.829823 3.894168 4.017932 0.000000 0.000000 0.000000
```

Its largest entry is p₃₂ = 0.112. The entries with the atoms held miss the crystal's symmetry by up to 0.0005, the tests of the frequencies move the ions' part by up to 0.0000, and the Raman tensors' error by up to 0.0037. That repeat moves its column by up to 0.0060. In quadrature, and rounded up, that is ±0.008. The cutoff and the size of the strains weren't tested.

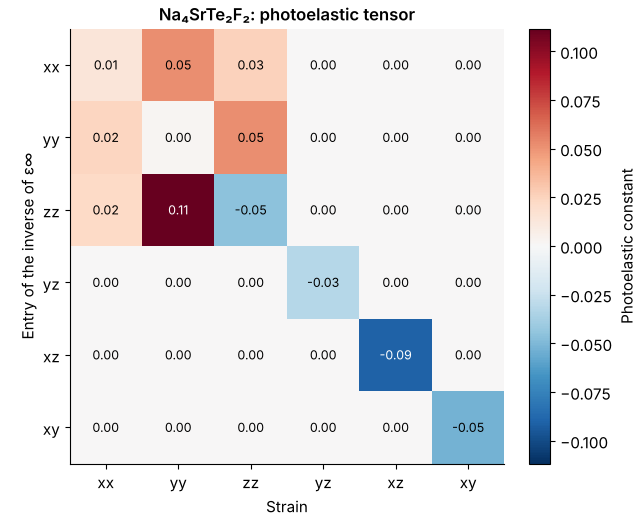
The photoelastic constants of polymorph F1 of Na4SrTe2F2, with the atoms free: the change of each entry of the inverse of ε∞ for each strain.

The same stresses and forces give the elastic constants in GPa, with the atoms free:

```
80.0  27.0  16.3   0.0   0.0   0.0
27.0  57.7  20.8   0.0   0.0   0.0
16.3  20.8  73.4   0.0   0.0   0.0
 0.0   0.0   0.0  22.1   0.0   0.0
 0.0   0.0   0.0   0.0  23.5   0.0
 0.0   0.0   0.0   0.0   0.0  26.1
```

Their inverse gives the strains for a pressure of 1 GPa as -0.7022, -1.0786, -0.9005, 0.0000, 0.0000, 0.0000%. Through p, ε∞ then changes by 0.01307, 0.00993 and 0.01519 along x, y and z, and over 2n that is 0.00334, 0.00251 and 0.00380 in the index for each GPa.

Sound bends light in proportion to n⁶p²/ρv³. The density ρ is 3958 kg/m³, and the speed v of a compression along each axis, taken as √(C/ρ) with that axis's own constant, is 4495, 3820 and 4307 m/s. With the light's polarisation as rows and the sound's direction as columns, the figures in 10⁻¹⁵ s³/kg are:

```
0.03  0.69  0.12
0.10  0.00  0.50
0.09  3.63  0.43
```

That leaves out the coupling to shear waves along an axis of low symmetry.

The error bars are numerical, and rounded up. They leave out the functional's own error, which is usually the larger, and all effects of temperature.

These are this log's own runs. The modes and the unstrained crystal's tensors are from those of the earlier logs, whose wall times name their builds.

```
Our DFT code, r²SCAN+rVV10, the stress and forces of a strained cell: 18 atoms (Cmcm at rest), 6×4×2 k-points, 500 eV, 4 s (median of 12 runs) on one NVIDIA H100 GPU
Our DFT code, r²SCAN, ε∞ of a strained cell: 18 atoms (Cmcm at rest), 4×3×2 k-points, 500 eV, 21 s (median of 12 runs) on one NVIDIA H100 GPU
Our DFT code, r²SCAN, ε∞ of a strained cell, from a finer mesh: 18 atoms (Cmcm at rest), 6×4×2 k-points, 500 eV, 38 s (median of 2 runs) on one NVIDIA H100 GPU
```
